# Infrared spectrum and reflectivity: MnSnN6O18, polymorph S1

The nominal charges in MnSnN6O18 are Mn +4, Sn +2, N +5 and O -2.

## The lines

A vibration absorbs infrared light if it moves charge. Its dipole p is the sum over the atoms of the Born charge times the mass-weighted eigenvector over the root of the mass. The modes are from r²SCAN+rVV10 with a Hubbard U of 3.92 eV on Mn and the Born charges from HSE06, both in our DFT code. A line's strength, averaged over directions, is 974.88 |p|² in km/mol of cells, with p in e/√amu. For the strongest, at 1593 cm⁻¹ (E), that is 974.88 × 3.48855 = 3400.9 km/mol, and the cell holds one formula unit.

The log of the vibrations tells of the spins and the U.

| cm⁻¹ | µm | Symmetry | Strength (km/mol per formula unit) | Share of all (%) | Share along x, y, z (%) | Kinetic energy and motion |
| --- | --- | --- | --- | --- | --- | --- |
| 69.5 | 143.9 | E (⊥ c) | 1.76 | 0.0 | 50 50 0 | O 83%; shifts NO₃ groups |
| 76.4 | 131.0 | A (∥ c) | 21.3 | 0.1 | 0 0 100 | O 66%, Mn 25% |
| 77.7 | 128.7 | E (⊥ c) | 2.83 | 0.0 | 50 50 0 | O 80%; shifts NO₃ groups |
| 88.8 | 112.6 | A (∥ c) | 3.31 | 0.0 | 0 0 100 | O 49%, Sn 29% |
| 107.2 | 93.3 | A (∥ c) | 2.39 | 0.0 | 0 0 100 | O 85%; turns NO₃ groups |
| 109.7 | 91.2 | E (⊥ c) | 2.35 | 0.0 | 50 50 0 | O 74% |
| 118.9 | 84.1 | E (⊥ c) | 1.66 | 0.0 | 50 50 0 | O 87%; turns NO₃ groups |
| 120.1 | 83.3 | A (∥ c) | 3.44 | 0.0 | 0 0 100 | O 82% |
| 132.8 | 75.3 | A (∥ c) | 40.4 | 0.3 | 0 0 100 | O 83% |
| 135.1 | 74.0 | E (⊥ c) | 31.9 | 0.2 | 50 50 0 | O 69%, Mn 21% |
| 153.6 | 65.1 | A (∥ c) | 24.3 | 0.2 | 0 0 100 | O 80%; shifts NO₃ groups |
| 159.4 | 62.8 | E (⊥ c) | 64.6 | 0.4 | 50 50 0 | O 73%, Sn 16% |
| 165.3 | 60.5 | A (∥ c) | 7.54 | 0.0 | 0 0 100 | O 77%, N 18%; shifts NO₃ groups |
| 173.2 | 57.7 | E (⊥ c) | 45.5 | 0.3 | 50 50 0 | O 71%, Mn 19% |
| 194.9 | 51.3 | E (⊥ c) | 200 | 1.3 | 50 50 0 | O 77% |
| 205.8 | 48.6 | A (∥ c) | 18.7 | 0.1 | 0 0 100 | O 86%; turns NO₃ groups |
| 208.1 | 48.1 | E (⊥ c) | 96.5 | 0.6 | 50 50 0 | O 85%; turns NO₃ groups |
| 223.9 | 44.7 | A (∥ c) | 0.0074 | 0.0 | 0 0 100 | O 93%; turns NO₃ groups |
| 227.4 | 44.0 | E (⊥ c) | 55.3 | 0.4 | 50 50 0 | O 85% |
| 261.0 | 38.3 | A (∥ c) | 144 | 1.0 | 0 0 100 | O 65%, Mn 24%; stretches Mn–O |
| 278.8 | 35.9 | E (⊥ c) | 366 | 2.4 | 50 50 0 | O 66%, Mn 23%; stretches Mn–O |
| 283.4 | 35.3 | A (∥ c) | 41.0 | 0.3 | 0 0 100 | O 83%; shifts NO₃ groups, stretching Mn–O |
| 339.3 | 29.5 | E (⊥ c) | 76.1 | 0.5 | 50 50 0 | O 91%; turns NO₃ groups, stretching Sn–O |
| 364.5 | 27.4 | A (∥ c) | 0.0276 | 0.0 | 0 0 100 | O 91%; turns NO₃ groups, stretching Sn–O |
| 372.3 | 26.9 | A (∥ c) | 88.3 | 0.6 | 0 0 100 | O 72%, Sn 22%; turns NO₃ groups, stretching Sn–O |
| 384.0 | 26.0 | E (⊥ c) | 268 | 1.8 | 50 50 0 | O 73%, Sn 20%; stretches Sn–O |
| 698.0 | 14.3 | A (∥ c) | 3.06 | 0.0 | 0 0 100 | O 90%; bends NO₃ groups |
| 704.5 | 14.2 | E (⊥ c) | 153 | 1.0 | 50 50 0 | O 89%; bends NO₃ groups |
| 705.1 | 14.2 | A (∥ c) | 0.139 | 0.0 | 0 0 100 | O 88%; bends NO₃ groups |
| 710.0 | 14.1 | E (⊥ c) | 48.3 | 0.3 | 50 50 0 | O 90%; bends NO₃ groups |
| 726.8 | 13.8 | E (⊥ c) | 65.5 | 0.4 | 50 50 0 | O 90%; bends NO₃ groups |
| 726.9 | 13.8 | A (∥ c) | 16.9 | 0.1 | 0 0 100 | O 90%; bends NO₃ groups |
| 740.7 | 13.5 | A (∥ c) | 4.59 | 0.0 | 0 0 100 | O 91%; bends NO₃ groups |
| 742.2 | 13.5 | E (⊥ c) | 67.3 | 0.4 | 50 50 0 | O 92%; bends NO₃ groups |
| 797.1 | 12.5 | A (∥ c) | 35.6 | 0.2 | 0 0 100 | N 67%, O 33%; bends NO₃ groups |
| 797.6 | 12.5 | A (∥ c) | 107 | 0.7 | 0 0 100 | N 68%, O 32%; bends NO₃ groups |
| 799.2 | 12.5 | E (⊥ c) | 7.55 | 0.0 | 50 50 0 | N 67%, O 33%; bends NO₃ groups |
| 800.1 | 12.5 | E (⊥ c) | 5.05 | 0.0 | 50 50 0 | N 66%, O 33%; bends NO₃ groups |
| 965.8 | 10.4 | E (⊥ c) | 1518 | 10.0 | 50 50 0 | O 68%, N 32%; stretches N–O |
| 974.7 | 10.3 | A (∥ c) | 150 | 1.0 | 0 0 100 | O 70%, N 30%; stretches N–O |
| 994.5 | 10.1 | E (⊥ c) | 1529 | 10.1 | 50 50 0 | O 76%, N 24%; stretches N–O |
| 1031.9 | 9.7 | A (∥ c) | 12.5 | 0.1 | 0 0 100 | O 86%; stretches N–O |
| 1241.9 | 8.1 | A (∥ c) | 292 | 1.9 | 0 0 100 | N 52%, O 48%; stretches N–O out of phase |
| 1243.3 | 8.0 | E (⊥ c) | 3384 | 22.4 | 50 50 0 | N 57%, O 43%; stretches N–O out of phase |
| 1262.2 | 7.9 | E (⊥ c) | 2196 | 14.5 | 50 50 0 | O 52%, N 48%; stretches N–O out of phase |
| 1329.6 | 7.5 | A (∥ c) | 0.0550 | 0.0 | 0 0 100 | N 59%, O 41%; stretches N–O out of phase |
| 1591.6 | 6.3 | A (∥ c) | 5.41 | 0.0 | 0 0 100 | N 65%, O 35%; stretches N–O out of phase |
| 1593.3 | 6.3 | E (⊥ c) | 3401 | 22.5 | 50 50 0 | N 65%, O 35%; stretches N–O out of phase |
| 1608.1 | 6.2 | E (⊥ c) | 508 | 3.4 | 50 50 0 | N 66%, O 34%; stretches N–O out of phase |
| 1647.1 | 6.1 | A (∥ c) | 3.03 | 0.0 | 0 0 100 | N 67%, O 33%; stretches N–O out of phase |

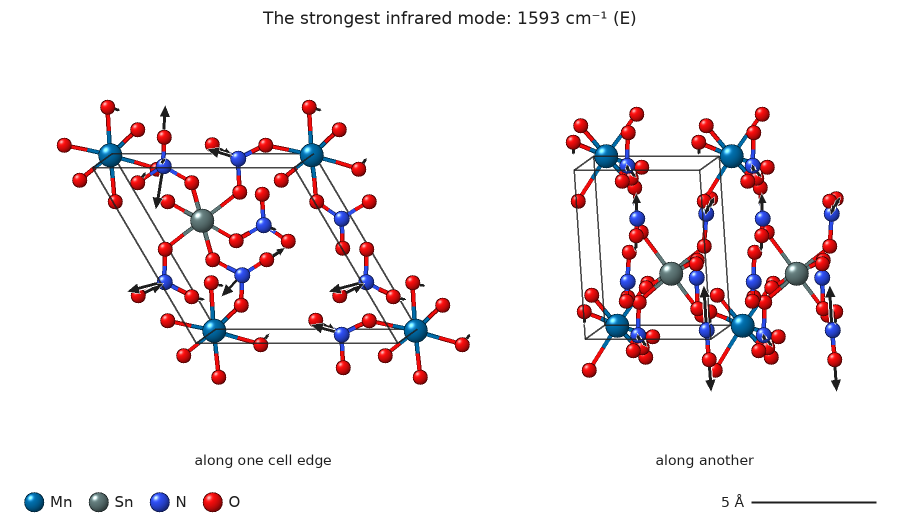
The strongest infrared mode of polymorph S1 of MnSnN6O18, at 1593 cm⁻¹ (E). Its kinetic energy and motion: N 65%, O 35%; stretches N–O out of phase. One of its partners is drawn. The arrows give the atoms' displacements, much enlarged and seen along two edges of the cell. Those under 15% of the largest are left out.

## The spectrum

A line's oscillator tensor is S(αβ) = 4π(e²/4πε₀) p(α) p(β)/V, with e²/4πε₀ = 14.400 eV Å and V = 297.61 Å³, times 521.47² to put it in cm⁻². With ε∞, from the permittivity's run, in the last row:

| cm⁻¹ | S xx | yy | zz | yz | xz | xy |
| --- | --- | --- | --- | --- | --- | --- |
| 69.5 | 150 | 150 | 0 | 0 | 0 | 0 |
| 76.4 | 0 | 0 | 3606 | 0 | 0 | 0 |
| 77.7 | 240 | 240 | 0 | 0 | 0 | 0 |
| 88.8 | 0 | 0 | 561 | 0 | 0 | 0 |
| 107.2 | 0 | 0 | 405 | 0 | 0 | 0 |
| 109.7 | 199 | 199 | 0 | 0 | 0 | 0 |
| 118.9 | 140 | 140 | 0 | 0 | 0 | 0 |
| 120.1 | 0 | 0 | 583 | 0 | 0 | 0 |
| 132.8 | 0 | 0 | 6844 | 0 | 0 | 0 |
| 135.1 | 2709 | 2709 | 0 | 0 | 0 | 0 |
| 153.6 | 0 | 0 | 4125 | 0 | 0 | 0 |
| 159.4 | 5478 | 5478 | 0 | 0 | 0 | 0 |
| 165.3 | 0 | 0 | 1278 | 0 | 0 | 0 |
| 173.2 | 3856 | 3856 | 0 | 0 | 0 | 0 |
| 194.9 | 16974 | 16974 | 0 | 0 | 0 | 0 |
| 205.8 | 0 | 0 | 3168 | 0 | 0 | 0 |
| 208.1 | 8180 | 8180 | 0 | 0 | 0 | 0 |
| 223.9 | 0 | 0 | 1 | 0 | 0 | 0 |
| 227.4 | 4691 | 4691 | 0 | 0 | 0 | 0 |
| 261.0 | 0 | 0 | 24476 | 0 | 0 | 0 |
| 278.8 | 31077 | 31077 | 0 | 0 | 0 | 0 |
| 283.4 | 0 | 0 | 6951 | 0 | 0 | 0 |
| 339.3 | 6457 | 6457 | 0 | 0 | 0 | 0 |
| 364.5 | 0 | 0 | 5 | 0 | 0 | 0 |
| 372.3 | 0 | 0 | 14982 | 0 | 0 | 0 |
| 384.0 | 22760 | 22760 | 0 | 0 | 0 | 0 |
| 698.0 | 0 | 0 | 518 | 0 | 0 | 0 |
| 704.5 | 12961 | 12961 | 0 | 0 | 0 | 0 |
| 705.1 | 0 | 0 | 24 | 0 | 0 | 0 |
| 710.0 | 4093 | 4093 | 0 | 0 | 0 | 0 |
| 726.8 | 5552 | 5552 | 0 | 0 | 0 | 0 |
| 726.9 | 0 | 0 | 2869 | 0 | 0 | 0 |
| 740.7 | 0 | 0 | 778 | 0 | 0 | 0 |
| 742.2 | 5710 | 5710 | 0 | 0 | 0 | 0 |
| 797.1 | 0 | 0 | 6034 | 0 | 0 | 0 |
| 797.6 | 0 | 0 | 18212 | 0 | 0 | 0 |
| 799.2 | 640 | 640 | 0 | 0 | 0 | 0 |
| 800.1 | 428 | 428 | 0 | 0 | 0 | 0 |
| 965.8 | 128706 | 128706 | 0 | 0 | 0 | 0 |
| 974.7 | 0 | 0 | 25442 | 0 | 0 | 0 |
| 994.5 | 129689 | 129689 | 0 | 0 | 0 | 0 |
| 1031.9 | 0 | 0 | 2122 | 0 | 0 | 0 |
| 1241.9 | 0 | 0 | 49473 | 0 | 0 | 0 |
| 1243.3 | 286950 | 286950 | 0 | 0 | 0 | 0 |
| 1262.2 | 186207 | 186207 | 0 | 0 | 0 | 0 |
| 1329.6 | 0 | 0 | 9 | 0 | 0 | 0 |
| 1591.6 | 0 | 0 | 918 | 0 | 0 | 0 |
| 1593.3 | 288399 | 288399 | 0 | 0 | 0 | 0 |
| 1608.1 | 43065 | 43065 | 0 | 0 | 0 | 0 |
| 1647.1 | 0 | 0 | 514 | 0 | 0 | 0 |
| ε∞ | 2.969 | 2.969 | 2.124 | 0.000 | 0.000 | 0.000 |

Each line is a damped oscillator, which adds S/(ω₀² − ω² − iγω) to ε∞. A harmonic calculation gives no γ, so for drawing and tabulating the curves it is set to 3 cm⁻¹ plus 2% of ω₀, which is a setting and not a result. The peaks' heights rest on that, and their areas don't. With the complex index N = √ε, the reflectivity at normal incidence is |(N − 1)/(N + 1)|² and the absorption coefficient is 4πω Im N, with ω in cm⁻¹. Where a line is strong enough for its longitudinal frequency to lie well above it compared with the damping, the real part of the permittivity along its polarisation is negative over much of the range between the two, so light of that polarisation is strongly reflected there (a reststrahlen band), with a peak reflectivity that depends on the assumed damping.

| cm⁻¹ | ε xx (real, imaginary) | ε yy (real, imaginary) | ε zz (real, imaginary) | Reflectivity along x, y, z (%) | Mean absorption (cm⁻¹) |
| --- | --- | --- | --- | --- | --- |
| 20 | 5.68, 0.01 | 5.68, 0.01 | 4.30, 0.02 | 16.7 16.7 12.2 | 0.655 |
| 40 | 5.76, 0.02 | 5.76, 0.02 | 4.57, 0.05 | 17.0 17.0 13.1 | 3.44 |
| 60 | 5.99, 0.06 | 5.99, 0.06 | 5.47, 0.23 | 17.6 17.6 16.1 | 18.6 |
| 80 | 5.56, 0.40 | 5.56, 0.40 | -0.17, 3.00 | 16.4 16.4 25.4 | 478 |
| 100 | 6.29, 0.11 | 6.29, 0.11 | 3.50, 0.34 | 18.5 18.5 9.3 | 57.0 |
| 120 | 6.81, 0.43 | 6.81, 0.43 | 4.99, 1.44 | 20.0 20.0 15.7 | 243 |
| 140 | 5.65, 1.15 | 5.65, 1.15 | 0.80, 1.50 | 17.2 17.2 9.4 | 674 |
| 160 | 5.92, 5.73 | 5.92, 5.73 | 1.01, 1.27 | 26.9 26.9 6.7 | 1814 |
| 180 | 6.30, 1.54 | 6.30, 1.54 | 2.15, 0.23 | 19.4 19.4 3.7 | 518 |
| 200 | 0.71, 5.06 | 0.71, 5.06 | 3.60, 0.71 | 28.3 28.3 10.1 | 2642 |
| 220 | 2.66, 1.37 | 2.66, 1.37 | 2.79, 0.28 | 8.6 8.6 6.4 | 829 |
| 240 | 3.12, 0.55 | 3.12, 0.55 | 4.33, 0.49 | 8.0 8.0 12.5 | 433 |
| 260 | 5.62, 0.77 | 5.62, 0.77 | 5.17, 10.92 | 16.8 16.8 38.0 | 2378 |
| 280 | -0.05, 12.14 | -0.05, 12.14 | 1.24, 2.29 | 45.5 45.5 13.0 | 6759 |
| 300 | 1.19, 0.60 | 1.19, 0.60 | 0.47, 0.33 | 1.9 1.9 4.3 | 963 |
| 320 | 2.88, 0.32 | 2.88, 0.32 | 1.38, 0.14 | 6.8 6.8 0.7 | 334 |
| 340 | 2.90, 2.07 | 2.90, 2.07 | 1.96, 0.15 | 11.9 11.9 2.8 | 1719 |
| 360 | 3.56, 0.42 | 3.56, 0.42 | 2.94, 0.63 | 9.6 9.6 7.5 | 609 |
| 380 | 5.46, 3.63 | 5.46, 3.63 | -0.10, 1.22 | 21.3 21.3 19.5 | 3655 |
| 400 | 1.36, 0.60 | 1.36, 0.60 | 1.08, 0.15 | 2.1 2.1 0.2 | 964 |
| 420 | 2.37, 0.15 | 2.37, 0.15 | 1.44, 0.06 | 4.6 4.6 0.8 | 219 |
| 440 | 2.77, 0.08 | 2.77, 0.08 | 1.62, 0.03 | 6.2 6.2 1.4 | 112 |
| 460 | 3.01, 0.05 | 3.01, 0.05 | 1.73, 0.02 | 7.2 7.2 1.9 | 76.1 |
| 480 | 3.17, 0.04 | 3.17, 0.04 | 1.82, 0.02 | 7.9 7.9 2.2 | 60.0 |
| 500 | 3.30, 0.04 | 3.30, 0.04 | 1.88, 0.01 | 8.4 8.4 2.4 | 51.9 |
| 520 | 3.40, 0.03 | 3.40, 0.03 | 1.93, 0.01 | 8.8 8.8 2.7 | 48.0 |
| 540 | 3.50, 0.03 | 3.50, 0.03 | 1.98, 0.01 | 9.2 9.2 2.8 | 47.0 |
| 560 | 3.59, 0.03 | 3.59, 0.03 | 2.02, 0.01 | 9.5 9.5 3.0 | 48.1 |
| 580 | 3.67, 0.03 | 3.67, 0.03 | 2.05, 0.01 | 9.9 9.9 3.2 | 51.6 |
| 600 | 3.76, 0.04 | 3.76, 0.04 | 2.09, 0.01 | 10.2 10.2 3.3 | 58.1 |
| 620 | 3.85, 0.04 | 3.85, 0.04 | 2.12, 0.01 | 10.6 10.6 3.5 | 69.5 |
| 640 | 3.97, 0.06 | 3.97, 0.06 | 2.16, 0.01 | 11.0 11.0 3.6 | 90.7 |
| 660 | 4.12, 0.09 | 4.12, 0.09 | 2.20, 0.02 | 11.6 11.6 3.8 | 138 |
| 680 | 4.39, 0.20 | 4.39, 0.20 | 2.26, 0.03 | 12.5 12.5 4.0 | 297 |
| 700 | 4.71, 1.08 | 4.71, 1.08 | 2.31, 0.09 | 14.4 14.4 4.3 | 1538 |
| 720 | 3.70, 0.76 | 3.70, 0.76 | 2.41, 0.18 | 10.5 10.5 4.7 | 1368 |
| 740 | 3.59, 0.67 | 3.59, 0.67 | 2.26, 0.18 | 10.0 10.0 4.1 | 1268 |
| 760 | 3.62, 0.20 | 3.62, 0.20 | 2.42, 0.13 | 9.7 9.7 4.8 | 464 |
| 780 | 3.89, 0.12 | 3.89, 0.12 | 2.76, 0.38 | 10.7 10.7 6.4 | 573 |
| 800 | 4.04, 0.16 | 4.04, 0.16 | 1.72, 1.51 | 11.3 11.3 7.4 | 2054 |
| 820 | 4.19, 0.11 | 4.19, 0.11 | 1.57, 0.25 | 11.8 11.8 1.5 | 524 |
| 840 | 4.39, 0.11 | 4.39, 0.11 | 1.83, 0.09 | 12.5 12.5 2.3 | 305 |
| 860 | 4.61, 0.14 | 4.61, 0.14 | 1.96, 0.05 | 13.3 13.3 2.8 | 298 |
| 880 | 4.89, 0.19 | 4.89, 0.19 | 2.05, 0.04 | 14.2 14.2 3.2 | 365 |
| 900 | 5.28, 0.28 | 5.28, 0.28 | 2.13, 0.04 | 15.5 15.5 3.5 | 518 |
| 920 | 5.90, 0.50 | 5.90, 0.50 | 2.23, 0.06 | 17.5 17.5 3.9 | 873 |
| 940 | 7.05, 1.22 | 7.05, 1.22 | 2.37, 0.12 | 20.9 20.9 4.5 | 1965 |
| 960 | 7.91, 5.34 | 7.91, 5.34 | 2.61, 0.44 | 28.2 28.2 5.9 | 7817 |
| 980 | 3.72, 4.50 | 3.72, 4.50 | 1.62, 0.96 | 22.0 22.0 4.3 | 9936 |
| 1000 | -0.08, 5.23 | -0.08, 5.23 | 1.67, 0.21 | 32.0 32.0 1.8 | 13996 |
| 1020 | 0.69, 1.25 | 0.69, 1.25 | 1.87, 0.12 | 8.3 8.3 2.4 | 5382 |
| 1040 | 1.86, 0.54 | 1.86, 0.54 | 1.88, 0.10 | 3.2 3.2 2.5 | 1861 |
| 1060 | 2.53, 0.33 | 2.53, 0.33 | 1.95, 0.04 | 5.4 5.4 2.7 | 994 |
| 1080 | 2.99, 0.26 | 2.99, 0.26 | 2.01, 0.03 | 7.2 7.2 3.0 | 717 |
| 1100 | 3.37, 0.23 | 3.37, 0.23 | 2.05, 0.03 | 8.8 8.8 3.2 | 627 |
| 1120 | 3.73, 0.24 | 3.73, 0.24 | 2.10, 0.03 | 10.2 10.2 3.4 | 635 |
| 1140 | 4.12, 0.29 | 4.12, 0.29 | 2.15, 0.03 | 11.6 11.6 3.6 | 728 |
| 1160 | 4.59, 0.38 | 4.59, 0.38 | 2.21, 0.05 | 13.3 13.3 3.8 | 938 |
| 1180 | 5.23, 0.58 | 5.23, 0.58 | 2.29, 0.07 | 15.5 15.5 4.2 | 1376 |
| 1200 | 6.24, 1.08 | 6.24, 1.08 | 2.42, 0.15 | 18.8 18.8 4.8 | 2397 |
| 1220 | 7.99, 2.75 | 7.99, 2.75 | 2.65, 0.42 | 24.5 24.5 6.0 | 5558 |
| 1240 | 7.04, 9.40 | 7.04, 9.40 | 2.20, 1.41 | 35.0 35.0 7.6 | 18291 |
| 1260 | -0.42, 8.53 | -0.42, 8.53 | 1.32, 0.53 | 40.6 40.6 1.7 | 23547 |
| 1280 | -2.35, 3.09 | -2.35, 3.09 | 1.56, 0.17 | 47.3 47.3 1.3 | 19298 |
| 1300 | -0.64, 1.14 | -0.64, 1.14 | 1.70, 0.08 | 33.3 33.3 1.8 | 10935 |
| 1320 | 0.38, 0.59 | 0.38, 0.59 | 1.79, 0.05 | 7.3 7.3 2.1 | 4565 |
| 1340 | 1.00, 0.37 | 1.00, 0.37 | 1.84, 0.03 | 0.8 0.8 2.3 | 2123 |
| 1360 | 1.43, 0.27 | 1.43, 0.27 | 1.88, 0.02 | 1.1 1.1 2.4 | 1305 |
| 1380 | 1.75, 0.21 | 1.75, 0.21 | 1.90, 0.02 | 2.1 2.1 2.5 | 937 |
| 1400 | 2.01, 0.17 | 2.01, 0.17 | 1.92, 0.01 | 3.1 3.1 2.6 | 749 |
| 1420 | 2.23, 0.16 | 2.23, 0.16 | 1.94, 0.01 | 4.0 4.0 2.7 | 654 |
| 1440 | 2.44, 0.16 | 2.44, 0.16 | 1.96, 0.01 | 4.8 4.8 2.8 | 619 |
| 1460 | 2.64, 0.16 | 2.64, 0.16 | 1.97, 0.01 | 5.7 5.7 2.8 | 636 |
| 1480 | 2.86, 0.19 | 2.86, 0.19 | 1.98, 0.01 | 6.6 6.6 2.9 | 713 |
| 1500 | 3.11, 0.24 | 3.11, 0.24 | 1.99, 0.01 | 7.7 7.7 2.9 | 878 |
| 1520 | 3.43, 0.35 | 3.43, 0.35 | 2.00, 0.01 | 9.1 9.1 2.9 | 1211 |
| 1540 | 3.89, 0.59 | 3.89, 0.59 | 2.01, 0.01 | 11.0 11.0 3.0 | 1926 |
| 1560 | 4.61, 1.24 | 4.61, 1.24 | 2.01, 0.01 | 14.3 14.3 3.0 | 3767 |
| 1580 | 5.11, 3.54 | 5.11, 3.54 | 2.02, 0.02 | 20.5 20.5 3.0 | 9872 |
| 1600 | 0.85, 5.17 | 0.85, 5.17 | 2.01, 0.02 | 28.3 28.3 3.0 | 19904 |
| 1620 | -0.38, 2.09 | -0.38, 2.09 | 2.02, 0.01 | 25.2 25.2 3.0 | 15219 |
| 1640 | 0.36, 0.83 | 0.36, 0.83 | 2.02, 0.01 | 9.0 9.0 3.0 | 7212 |
| 1660 | 0.91, 0.43 | 0.91, 0.43 | 2.02, 0.01 | 1.2 1.2 3.0 | 3067 |
| 1680 | 1.26, 0.26 | 1.26, 0.26 | 2.03, 0.00 | 0.7 0.7 3.1 | 1643 |
| 1700 | 1.49, 0.18 | 1.49, 0.18 | 2.03, 0.00 | 1.1 1.1 3.1 | 1039 |
| 1720 | 1.67, 0.13 | 1.67, 0.13 | 2.04, 0.00 | 1.7 1.7 3.1 | 726 |
| 1740 | 1.80, 0.10 | 1.80, 0.10 | 2.04, 0.00 | 2.1 2.1 3.1 | 542 |
| 1760 | 1.90, 0.08 | 1.90, 0.08 | 2.04, 0.00 | 2.6 2.6 3.1 | 425 |
| 1780 | 1.99, 0.06 | 1.99, 0.06 | 2.05, 0.00 | 2.9 2.9 3.1 | 344 |
| 1800 | 2.06, 0.05 | 2.06, 0.05 | 2.05, 0.00 | 3.2 3.2 3.1 | 286 |
| 1820 | 2.12, 0.05 | 2.12, 0.05 | 2.05, 0.00 | 3.4 3.4 3.2 | 243 |
| 1840 | 2.17, 0.04 | 2.17, 0.04 | 2.05, 0.00 | 3.7 3.7 3.2 | 210 |
| 1860 | 2.21, 0.03 | 2.21, 0.03 | 2.06, 0.00 | 3.9 3.9 3.2 | 184 |
| 1880 | 2.26, 0.03 | 2.26, 0.03 | 2.06, 0.00 | 4.0 4.0 3.2 | 163 |
| 1900 | 2.29, 0.03 | 2.29, 0.03 | 2.06, 0.00 | 4.2 4.2 3.2 | 146 |

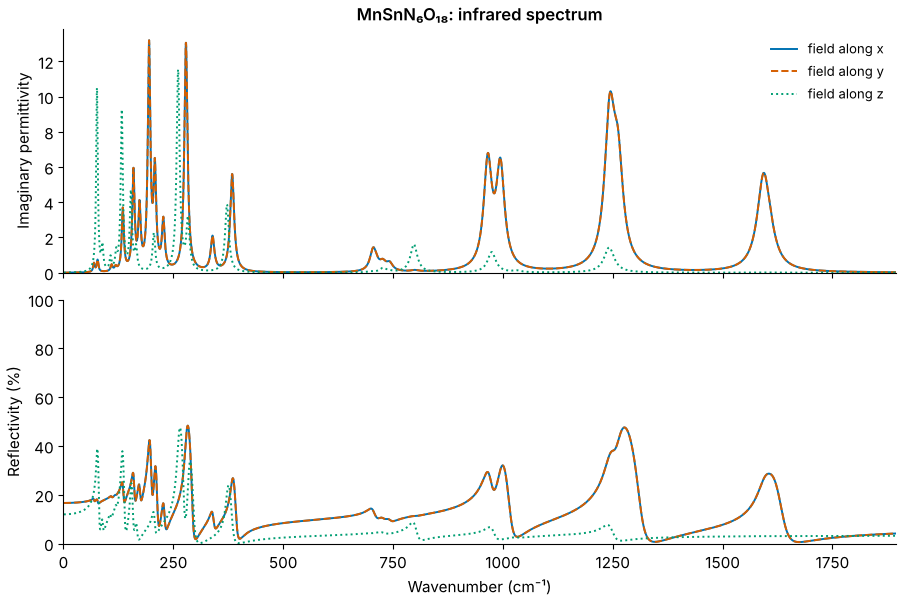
The imaginary permittivity (top) and the reflectivity at normal incidence (bottom) of polymorph S1 of MnSnN6O18, for light polarised along each Cartesian axis. Each line has an assumed width of 3 cm⁻¹ plus 2% of its frequency.

Without damping, the widest bands of negative permittivity are 1262–1314 cm⁻¹ along x and y; 261–274 cm⁻¹ along z.

## Error bars

The whole strength is 15121 ± 2 km/mol per formula unit. Worked out again, it changes by 1.6 with the field's response from the other k-mesh.

The error bars are numerical, and rounded up. They leave out the functional's own error, which is usually the larger, and all effects of temperature.

## Limits

Widths are assumed. Overtones, combinations, free carriers and the shifts that a powder's grains cause are left out.
